# The orderings of CaCu5P4O16 on framework F3

The nominal charges in CaCu5P4O16 are Ca +2, Cu +2, P +5 and O -2. This lists ways in which its elements can be arranged on one framework, each relaxed, atoms and cell together. These energies come from a learned interatomic potential, not from DFT, and are for static structures at zero pressure.

Framework F3 was taken from state S17. In its cell of 52 atoms, Ca and Cu share sites, which gives 66 arrangements. With the shared sites taken as alike it has space group P-1, and 2 symmetry operations map the cell on itself. Symmetry leaves 36 distinct ones, and all were relaxed.

The mean cell, in Å and degrees: a 4.881, b 5.281, c 23.846, α 92.1, β 89.6, γ 110.9
Its other atoms, in fractional coordinates:
P 0.622 0.758 0.556
P 0.889 0.306 0.801
P 0.127 0.795 0.691
P 0.374 0.733 0.946
P 0.624 0.296 0.054
P 0.872 0.190 0.309
P 0.111 0.669 0.199
P 0.379 0.242 0.444
O 0.740 0.321 0.744
O 0.813 0.022 0.588
O 0.311 0.047 0.658
O 0.828 0.819 0.702
O 0.116 0.539 0.659
O 0.234 0.787 0.002
O 0.707 0.054 0.830
O 0.197 0.303 0.792
O 0.286 0.804 0.747
O 0.610 0.509 0.587
O 0.691 0.750 0.955
O 0.323 0.779 0.545
O 0.886 0.555 0.836
O 0.204 0.454 0.922
O 0.351 0.955 0.908
O 0.759 0.251 0.997
O 0.709 0.175 0.253
O 0.811 0.563 0.082
O 0.297 0.914 0.167
O 0.806 0.678 0.207
O 0.109 0.416 0.166
O 0.227 0.255 0.501
O 0.691 0.938 0.343
O 0.172 0.168 0.298
O 0.262 0.668 0.255
O 0.627 0.057 0.089
O 0.677 0.218 0.456
O 0.313 0.295 0.045
O 0.881 0.446 0.341
O 0.186 0.979 0.412
O 0.395 0.492 0.413
O 0.777 0.747 0.499
The shared sites:
1 0.275 0.154 0.580
2 0.781 0.182 0.665
3 0.510 0.558 0.746
4 0.277 0.904 0.829
5 0.004 0.026 0.999
6 0.756 0.366 0.918
7 0.234 0.695 0.081
8 0.729 0.087 0.169
9 0.498 0.435 0.256
10 0.219 0.806 0.335
11 0.995 0.494 0.502
12 0.728 0.844 0.421

Each line gives the elements on the shared sites in that order, the space group before relaxing if it isn't P1, the number of arrangements that symmetry makes the same as this one, the relaxed volume in Å³/atom, and the energy in meV per atom above the lowest state of CaCu5P4O16 that the search found. 

Cu Cu Cu Cu Cu Cu Cu Ca Cu Cu Cu Ca, ×2, 10.95, +21.2
Cu Cu Ca Cu Cu Cu Cu Cu Ca Cu Cu Cu, P-1, ×1, 11.11, +39.4
Ca Cu Cu Cu Cu Cu Ca Cu Cu Cu Cu Cu, ×2, 10.96, +19.6
Cu Cu Cu Cu Cu Ca Ca Cu Cu Cu Cu Cu, P-1, ×1, 10.91, +5.0
Cu Cu Cu Cu Cu Cu Cu Cu Cu Cu Ca Ca, ×2, 10.87, +34.5
Cu Ca Cu Cu Cu Ca Cu Cu Cu Cu Cu Cu, ×2, 11.01, +12.1
Cu Ca Cu Cu Cu Cu Cu Cu Ca Cu Cu Cu, ×2, 11.06, +39.8
Cu Cu Cu Cu Cu Cu Cu Cu Cu Ca Cu Ca, ×2, 11.05, +27.2
Cu Cu Cu Cu Cu Cu Ca Cu Ca Cu Cu Cu, ×2, 10.79, +26.9
Cu Cu Cu Ca Cu Cu Cu Cu Cu Cu Ca Cu, ×2, 10.95, +25.8
Cu Ca Cu Cu Cu Cu Ca Cu Cu Cu Cu Cu, ×2, 10.95, +22.9
Cu Cu Cu Cu Ca Cu Ca Cu Cu Cu Cu Cu, ×2, 10.92, +19.7
Cu Cu Cu Cu Cu Ca Cu Cu Ca Cu Cu Cu, ×2, 11.00, +23.9
Cu Cu Cu Cu Cu Cu Cu Cu Cu Ca Ca Cu, ×2, 11.02, +37.7
Cu Cu Cu Ca Cu Cu Cu Cu Cu Ca Cu Cu, ×2, 11.05, +12.4
Cu Cu Cu Ca Cu Cu Cu Ca Cu Cu Cu Cu, P-1, ×1, 10.90, +7.3
Cu Cu Ca Cu Ca Cu Cu Cu Cu Cu Cu Cu, ×2, 11.01, +36.5
Ca Cu Cu Cu Cu Ca Cu Cu Cu Cu Cu Cu, ×2, 11.05, +12.5
Cu Cu Cu Cu Ca Cu Cu Cu Cu Ca Cu Cu, ×2, 11.09, +29.4
Cu Cu Cu Cu Cu Cu Cu Cu Ca Cu Cu Ca, ×2, 11.04, +40.2
Cu Ca Cu Cu Cu Cu Cu Cu Cu Ca Cu Cu, P-1, ×1, 11.13, +27.5
Cu Cu Cu Ca Ca Cu Cu Cu Cu Cu Cu Cu, ×2, 10.86, +19.4
Cu Cu Cu Cu Ca Cu Cu Cu Cu Cu Ca Cu, P-1, ×1, 11.06, +39.5
Cu Ca Cu Ca Cu Cu Cu Cu Cu Cu Cu Cu, ×2, 11.04, +12.4
Cu Cu Cu Cu Cu Cu Ca Cu Cu Cu Ca Cu, ×2, 10.91, +34.8
Ca Cu Cu Cu Cu Cu Cu Cu Cu Cu Cu Ca, P-1, ×1, 11.12, +25.6
Cu Cu Cu Cu Cu Cu Ca Ca Cu Cu Cu Cu, ×2, 10.90, +23.4
Cu Cu Ca Cu Cu Cu Cu Cu Cu Cu Ca Cu, ×2, 10.93, +33.6
Cu Cu Cu Cu Cu Cu Cu Ca Ca Cu Cu Cu, ×2, 10.86, +32.8
Cu Cu Ca Cu Cu Cu Cu Cu Cu Cu Cu Ca, ×2, 10.96, +31.1
Cu Cu Cu Cu Cu Ca Cu Ca Cu Cu Cu Cu, ×2, 10.89, +6.5
Cu Cu Cu Ca Cu Cu Cu Cu Ca Cu Cu Cu, ×2, 11.02, +23.6
Ca Cu Cu Cu Cu Cu Cu Ca Cu Cu Cu Cu, ×2, 10.96, +21.0
Cu Cu Cu Cu Cu Cu Cu Cu Ca Ca Cu Cu, ×2, 10.99, +37.4
Cu Cu Cu Cu Ca Cu Cu Cu Cu Cu Cu Ca, ×2, 11.09, +29.5
Cu Ca Cu Cu Cu Cu Cu Cu Cu Cu Cu Ca, ×2, 11.11, +27.5

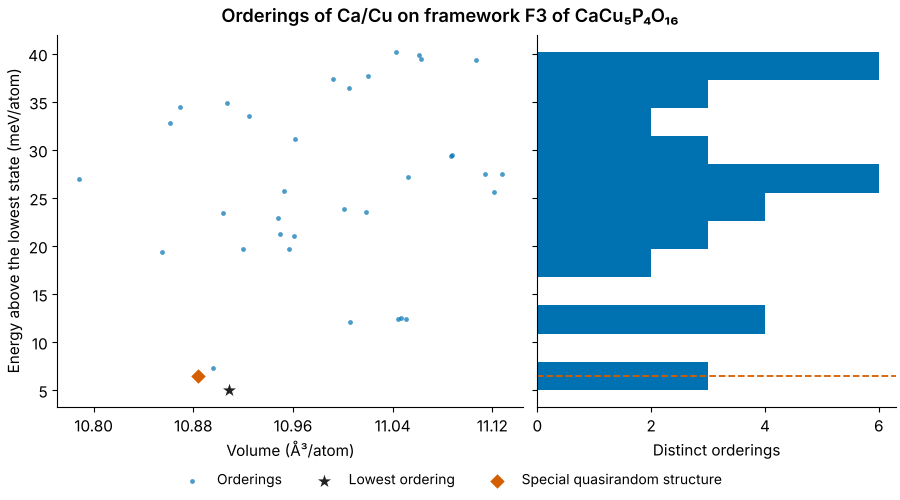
The 36 distinct orderings of Ca/Cu in the 52-atom cell of framework F3 lie from +5.0 to +40.2 meV/atom once relaxed. The special quasirandom structure lies at +6.4. The mean over all arrangements is +25.7.
